# Bound pairs of defects: Zr2Ti2Mn3Fe2Sn3F44, polymorph F1

The nominal charges in Zr2Ti2Mn3Fe2Sn3F44 are Zr +4, Ti +4, Mn +4, Fe +2, Sn +4 and F -1.

Defects of opposite charge attract, and two antisites that undo each other can sit side by side. So the cheapest neutral exchanges or pairs of vacancies were put in one cell and relaxed, the first on its chosen site and the second on the nearest site of its kind. A vacancy near its own interstitial wasn't tried. Such a pair may heal, but where it doesn't it can be much cheaper than the two apart. Such a cell is neutral, but its dipole still meets its images. That is taken away as for two point charges, of the size that the two have when apart, in the static permittivity, and half of it joins the error bar, taken at their nominal charges if those are larger.

The supercell of 112 atoms, the settings of VASP's r²SCAN+rVV10+U, the formation energy and the crystal's chemical potentials are those of the native point defects. There the perfect cell's energy was −1004.5352 eV, and the band edges gave E_v = −0.301 eV and a gap of 0.94 eV.

## The Mn-on-Sn antisite with the Sn-on-Mn antisite

The two sites are 3.81 Å apart in the perfect crystal. VASP printed this energy after each step of the relaxation, in eV, and then these last iterations.

```
   1 F= -.10014782E+04 E0= -.10014771E+04  d E =-.225744E-02  mag=    22.0000
   1 F= -.10042237E+04 E0= -.10042237E+04  d E =-.100422E+04  mag=    22.0000
   2 F= -.10044081E+04 E0= -.10044081E+04  d E =-.100441E+04  mag=    22.0000
   3 F= -.10045084E+04 E0= -.10045084E+04  d E =-.100451E+04  mag=    22.0000
   4 F= -.10045261E+04 E0= -.10045261E+04  d E =-.100453E+04  mag=    22.0000
   5 F= -.10045374E+04 E0= -.10045374E+04  d E =-.100454E+04  mag=    22.0000
   6 F= -.10045428E+04 E0= -.10045428E+04  d E =-.100454E+04  mag=    22.0000
   7 F= -.10035182E+04 E0= -.10035182E+04  d E =-.100352E+04  mag=    22.0000
   8 F= -.10045341E+04 E0= -.10045341E+04  d E =-.100453E+04  mag=    22.0000
   9 F= -.10044462E+04 E0= -.10044462E+04  d E =-.100445E+04  mag=    22.0000
  10 F= -.10045346E+04 E0= -.10045346E+04  d E =-.100453E+04  mag=    22.0000
  11 F= -.10045236E+04 E0= -.10045236E+04  d E =-.100452E+04  mag=    22.0000
  12 F= -.10045421E+04 E0= -.10045421E+04  d E =-.100454E+04  mag=    22.0000
   1 F= -.10045428E+04 E0= -.10045428E+04  d E =-.174060E-14  mag=    22.0000

       N       E                     dE             d eps       ncg     rms          rms(c)
DAV:   1    -0.100454285051E+04   -0.10045E+04   -0.85179E-05   992   0.114E-02    0.833E-02
DAV:   2    -0.100454285077E+04   -0.26250E-06   -0.71832E-06   992   0.748E-03    0.770E-02
DAV:   3    -0.100454284996E+04    0.81664E-06   -0.28580E-06   992   0.409E-03
   1 F= -.10045428E+04 E0= -.10045428E+04  d E =-.174060E-14  mag=    22.0000

  free  energy   TOTEN  =     -1004.54284996 eV
  energy  without entropy=    -1004.54284996  energy(sigma->0) =    -1004.54284996
```

With the other k-point the same atoms gave this.

```
   1 F= -.10044919E+04 E0= -.10044919E+04  d E =-.482552E-07  mag=    22.0000
```

Among the native defects, the two relaxed states gave these values.

| State | E_defect − E_perfect (eV) | Far atoms' constant (V) | E_corr (eV) | E_f against the pure elements, at E_F = 0 (eV) |
|---|---|---|---|---|
| Mn-on-Sn antisite at 0 | 12.625 | 0.000 | 0.000 | 0.17 |
| Sn-on-Mn antisite at 0 | −12.756 | 0.000 | 0.000 | −0.30 |

The pair's cell lies −1004.5429 − (−1004.5352) = −0.008 eV from the perfect one, and its largest force ended at 0.235 eV/Å. The relaxation and the second sampling of k took 114 min of wall time on 16 CPU cores. Far apart the two are cheapest at charges 0 and 0, where they cost (12.625) + (0.000) + (−12.756) + (0.000) = −0.131 eV, counting each one's difference and its correction. Their binding energy is −0.131 − (−0.008) = −0.12 ± 0.07 eV, where a positive value means that they attract. The error bar covers the k-points, the corrections and the three relaxations, and leaves out strain between images and the functional. An exchange adds and removes nothing, so the pair costs −0.01 eV under any conditions.

## The Mn-on-Ti antisite with the Ti-on-Mn antisite

The two sites are 3.81 Å apart in the perfect crystal. VASP printed this energy after each step of the relaxation, in eV, and then these last iterations.

```
   1 F= -.10027955E+04 E0= -.10027892E+04  d E =-.126019E-01  mag=    22.0000
   1 F= -.10032978E+04 E0= -.10032907E+04  d E =-.100330E+04  mag=    22.0000
   2 F= -.99729450E+03 E0= -.99728761E+03  d E =-.997295E+03  mag=    22.1906
   3 F= -.98256360E+03 E0= -.98255739E+03  d E =-.982564E+03  mag=    23.7291
   4 F= -.99695718E+03 E0= -.99695168E+03  d E =-.996957E+03  mag=    22.8228
   5 F= -.99905660E+03 E0= -.99905262E+03  d E =-.999057E+03  mag=    22.3518
   6 F= -.10015777E+04 E0= -.10015756E+04  d E =-.100158E+04  mag=    22.0103
   7 F= -.10030540E+04 E0= -.10030524E+04  d E =-.100305E+04  mag=    22.0000
   8 F= -.10036655E+04 E0= -.10036655E+04  d E =-.100367E+04  mag=    22.0000
   9 F= -.10039599E+04 E0= -.10039599E+04  d E =-.100396E+04  mag=    22.0000
  10 F= -.10040750E+04 E0= -.10040750E+04  d E =-.100407E+04  mag=    22.0000
  11 F= -.10041267E+04 E0= -.10041267E+04  d E =-.100413E+04  mag=    22.0000
  12 F= -.10041508E+04 E0= -.10041508E+04  d E =-.100415E+04  mag=    22.0000
  13 F= -.10041796E+04 E0= -.10041796E+04  d E =-.100418E+04  mag=    22.0000
  14 F= -.10042058E+04 E0= -.10042058E+04  d E =-.100421E+04  mag=    22.0000
  15 F= -.10042447E+04 E0= -.10042447E+04  d E =-.100424E+04  mag=    22.0000
  16 F= -.10042738E+04 E0= -.10042738E+04  d E =-.100427E+04  mag=    22.0000
  17 F= -.10043056E+04 E0= -.10043056E+04  d E =-.100431E+04  mag=    22.0000
  18 F= -.10043468E+04 E0= -.10043468E+04  d E =-.100435E+04  mag=    22.0000
  19 F= -.10043752E+04 E0= -.10043752E+04  d E =-.100438E+04  mag=    22.0000
  20 F= -.10043950E+04 E0= -.10043950E+04  d E =-.100439E+04  mag=    22.0000
  21 F= -.10044139E+04 E0= -.10044139E+04  d E =-.100441E+04  mag=    22.0000
  22 F= -.10044271E+04 E0= -.10044271E+04  d E =-.100443E+04  mag=    22.0000
  23 F= -.10043939E+04 E0= -.10043939E+04  d E =-.100439E+04  mag=    22.0000
  24 F= -.10044421E+04 E0= -.10044421E+04  d E =-.100444E+04  mag=    22.0000
  25 F= -.10044436E+04 E0= -.10044436E+04  d E =-.100444E+04  mag=    22.0000
  26 F= -.10044577E+04 E0= -.10044577E+04  d E =-.100446E+04  mag=    22.0000
  27 F= -.10044682E+04 E0= -.10044682E+04  d E =-.100447E+04  mag=    22.0000
  28 F= -.10044754E+04 E0= -.10044754E+04  d E =-.100448E+04  mag=    22.0000
  29 F= -.10044848E+04 E0= -.10044848E+04  d E =-.100448E+04  mag=    22.0000
  30 F= -.10043704E+04 E0= -.10043704E+04  d E =-.100437E+04  mag=    22.0000
  31 F= -.10045047E+04 E0= -.10045047E+04  d E =-.100450E+04  mag=    22.0000
  32 F= -.10044353E+04 E0= -.10044353E+04  d E =-.100444E+04  mag=    22.0000
  33 F= -.10045127E+04 E0= -.10045127E+04  d E =-.100451E+04  mag=    22.0000
  34 F= -.10044827E+04 E0= -.10044827E+04  d E =-.100448E+04  mag=    22.0000
  35 F= -.10045216E+04 E0= -.10045216E+04  d E =-.100452E+04  mag=    22.0000
  36 F= -.10045009E+04 E0= -.10045009E+04  d E =-.100450E+04  mag=    22.0000
  37 F= -.10045285E+04 E0= -.10045285E+04  d E =-.100453E+04  mag=    22.0000
  38 F= -.10044944E+04 E0= -.10044944E+04  d E =-.100449E+04  mag=    22.0000
  39 F= -.10045325E+04 E0= -.10045325E+04  d E =-.100453E+04  mag=    22.0000
  40 F= -.10044931E+04 E0= -.10044931E+04  d E =-.100449E+04  mag=    22.0000
  41 F= -.10045346E+04 E0= -.10045346E+04  d E =-.100453E+04  mag=    22.0000
  42 F= -.10044884E+04 E0= -.10044884E+04  d E =-.100449E+04  mag=    22.0000
  43 F= -.10045336E+04 E0= -.10045336E+04  d E =-.100453E+04  mag=    22.0000
  44 F= -.10044838E+04 E0= -.10044838E+04  d E =-.100448E+04  mag=    22.0000
  45 F= -.10045329E+04 E0= -.10045329E+04  d E =-.100453E+04  mag=    22.0000
  46 F= -.10044797E+04 E0= -.10044797E+04  d E =-.100448E+04  mag=    22.0000
   1 F= -.10045339E+04 E0= -.10045339E+04  d E =-.244235E-66  mag=    22.0000

       N       E                     dE             d eps       ncg     rms          rms(c)
DAV:   1    -0.100453388880E+04   -0.10045E+04   -0.32923E-04  1024   0.420E-02    0.282E-02
DAV:   2    -0.100453390070E+04   -0.11902E-04   -0.87403E-05   992   0.246E-02    0.216E-02
DAV:   3    -0.100453390391E+04   -0.32108E-05   -0.32165E-05   992   0.157E-02
   1 F= -.10045339E+04 E0= -.10045339E+04  d E =-.244235E-66  mag=    22.0000

  free  energy   TOTEN  =     -1004.53390391 eV
  energy  without entropy=    -1004.53390391  energy(sigma->0) =    -1004.53390391
```

With the other k-point the same atoms gave this.

```
   1 F= -.10045485E+04 E0= -.10045485E+04  d E =-.238961E-26  mag=    22.0000
```

Among the native defects, the two relaxed states gave these values.

| State | E_defect − E_perfect (eV) | Far atoms' constant (V) | E_corr (eV) | E_f against the pure elements, at E_F = 0 (eV) |
|---|---|---|---|---|
| Mn-on-Ti antisite at 0 | 6.044 | 0.000 | 0.000 | 5.23 |
| Ti-on-Mn antisite at 0 | −6.106 | 0.000 | 0.000 | −5.29 |

The pair's cell lies −1004.5339 − (−1004.5352) = 0.001 eV from the perfect one, and its largest force ended at 0.071 eV/Å. The relaxation and the second sampling of k took 175 min of wall time on 16 CPU cores. Far apart the two are cheapest at charges 0 and 0, where they cost (6.044) + (0.000) + (−6.106) + (0.000) = −0.062 eV, counting each one's difference and its correction. Their binding energy is −0.062 − (0.001) = −0.06 ± 0.01 eV, where a positive value means that they attract. The error bar covers the k-points, the corrections and the three relaxations, and leaves out strain between images and the functional. An exchange adds and removes nothing, so the pair costs 0.00 eV under any conditions.

## The Sn-on-Zr antisite with the Zr-on-Sn antisite

The two sites are 3.52 Å apart in the perfect crystal. VASP printed this energy after each step of the relaxation, in eV, and then these last iterations.

```
   1 F= -.10042341E+04 E0= -.10042341E+04  d E =-.765058E-14  mag=    21.9998
   1 F= -.10043771E+04 E0= -.10043771E+04  d E =-.100438E+04  mag=    22.0000
   2 F= -.10044786E+04 E0= -.10044786E+04  d E =-.100448E+04  mag=    22.0000
   3 F= -.10044842E+04 E0= -.10044842E+04  d E =-.100448E+04  mag=    22.0000
   4 F= -.10044928E+04 E0= -.10044928E+04  d E =-.100449E+04  mag=    22.0000
   5 F= -.10044902E+04 E0= -.10044902E+04  d E =-.100449E+04  mag=    22.0000
   6 F= -.10044928E+04 E0= -.10044928E+04  d E =-.100449E+04  mag=    22.0000
   7 F= -.10044911E+04 E0= -.10044911E+04  d E =-.100449E+04  mag=    22.0000
   8 F= -.10044935E+04 E0= -.10044935E+04  d E =-.100449E+04  mag=    22.0000
   9 F= -.10044928E+04 E0= -.10044928E+04  d E =-.100449E+04  mag=    22.0000
  10 F= -.10044938E+04 E0= -.10044938E+04  d E =-.100449E+04  mag=    22.0000
  11 F= -.10044933E+04 E0= -.10044933E+04  d E =-.100449E+04  mag=    22.0000
  12 F= -.10044940E+04 E0= -.10044940E+04  d E =-.100449E+04  mag=    22.0000
   1 F= -.10044938E+04 E0= -.10044938E+04  d E =-.103986E-25  mag=    22.0000

       N       E                     dE             d eps       ncg     rms          rms(c)
...
DAV:   5    -0.100449705718E+04    0.25048E-02   -0.53904E-02  2368   0.574E-01    0.428E-01
DAV:   6    -0.100449672860E+04    0.32858E-03   -0.70146E-03  2552   0.181E-01    0.350E-01
DAV:   7    -0.100449516695E+04    0.15617E-02   -0.24983E-03  1992   0.156E-01    0.214E-01
DAV:   8    -0.100449417173E+04    0.99521E-03   -0.37085E-03  2344   0.194E-01    0.131E-01
DAV:   9    -0.100449384154E+04    0.33019E-03   -0.13972E-03  1712   0.151E-01    0.124E-01
DAV:  10    -0.100449378543E+04    0.56118E-04   -0.75228E-04  1296   0.686E-02
   1 F= -.10044938E+04 E0= -.10044938E+04  d E =-.103986E-25  mag=    22.0000

  free  energy   TOTEN  =     -1004.49378543 eV
  energy  without entropy=    -1004.49378543  energy(sigma->0) =    -1004.49378543
```

With the other k-point the same atoms gave this.

```
   1 F= -.10045140E+04 E0= -.10045140E+04  d E =-.157958E-17  mag=    21.9998
```

Among the native defects, the two relaxed states gave these values.

| State | E_defect − E_perfect (eV) | Far atoms' constant (V) | E_corr (eV) | E_f against the pure elements, at E_F = 0 (eV) |
|---|---|---|---|---|
| Sn-on-Zr antisite at 0 | 5.408 | 0.000 | 0.000 | 7.21 |
| Zr-on-Sn antisite at 0 | −5.351 | 0.000 | 0.000 | −7.16 |

The pair's cell lies −1004.4938 − (−1004.5352) = 0.041 eV from the perfect one, and its largest force ended at 0.124 eV/Å. The relaxation and the second sampling of k took 32 min of wall time on 16 CPU cores. Far apart the two are cheapest at charges 0 and 0, where they cost (5.408) + (0.000) + (−5.351) + (0.000) = 0.057 eV, counting each one's difference and its correction. Their binding energy is 0.057 − (0.041) = 0.02 ± 0.01 eV, where a positive value means that they attract. The error bar covers the k-points, the corrections and the three relaxations, and leaves out strain between images and the functional. An exchange adds and removes nothing, so the pair costs 0.04 eV under any conditions.

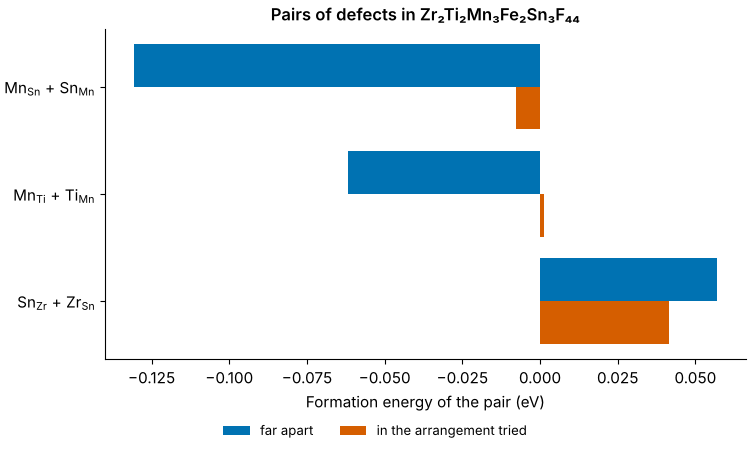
Each neutral pair's formation energy with its two defects far apart, and with the second on the nearest site of its kind to the first one's chosen site, which needn't be the closest pair in the crystal. The difference is their binding energy. A subscript is the site.

One arrangement of each pair was tried: the first defect on its chosen site, and the second on the nearest to that, which needn't be its own best. Another may bind more strongly.
